# The vibrations of Eu3Nb4CrO16

The nominal charges in Eu3Nb4CrO16 are Eu +3, Nb +5, Cr +3 and O -2. These are the harmonic vibrations of its low states, in a learned interatomic potential.

## S1, at 0.0 meV/atom

Harmonic phonons, in a supercell of 192 atoms: the mean frequency is 11.18 THz and the highest 25.95 THz.
This small supercell only interpolates most wave vectors, so imaginary modes in it are weak evidence of instability. They came out at q = (0, 0, 0.5), 1.95i THz (its cell is too large to follow).
On the mesh, 0.1% of the modes came out below 0.3i THz. Imaginary modes count as real in what follows.
The zero-point energy is 69.4 meV/atom. The vibrational free energy is 44.0 meV/atom at 300 K and -157.2 at 900 K, with entropies of 2.23 and 5.14 k per atom.

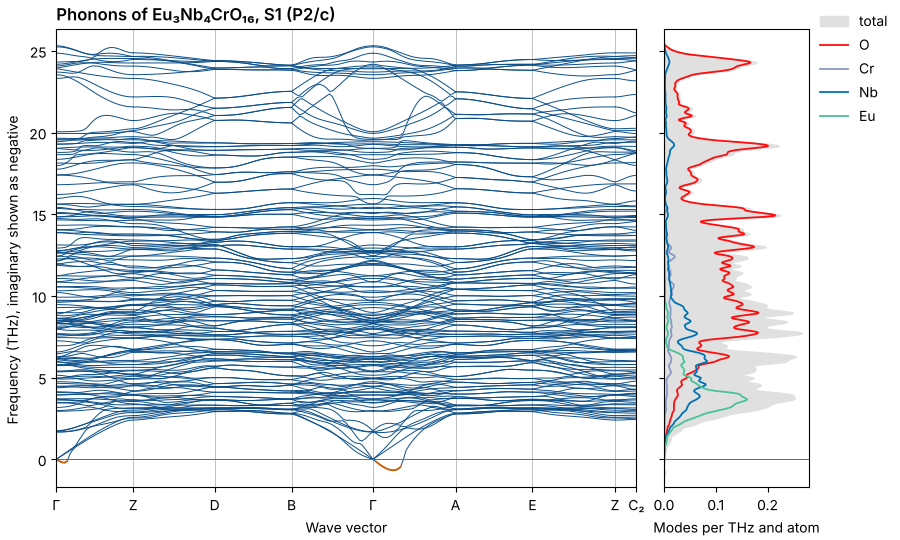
The phonon dispersion of S1, the lowest state, and its density of states by element, from finite displacements in a supercell of 1536 atoms in the learned potential, with no splitting of longitudinal and transverse optical modes at Γ. A branch dips to 0.67i THz, but only where it is interpolated: at the wave vectors that the supercell holds, none is imaginary. The search's smaller supercell had given 1.95i THz at q = (0, 0, 0.5), which this one doesn't bear out. The top tenth of the frequency range, which ends near 25.3 THz, is 93% O by kinetic energy, and the lowest 15% of the modes are 58% Eu and 28% Nb.

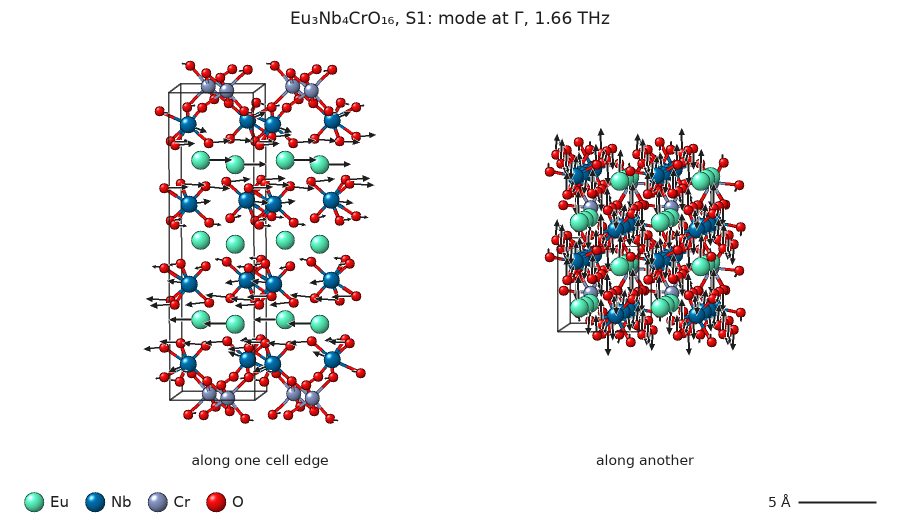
The lowest optical mode at Γ, in S1: 1.66 THz (55 cm⁻¹). By kinetic energy it is 56% Eu, 26% Nb and 18% O. The arrows give the atoms' displacements, much enlarged and seen along two edges of the cell. Those under 15% of the largest are left out.

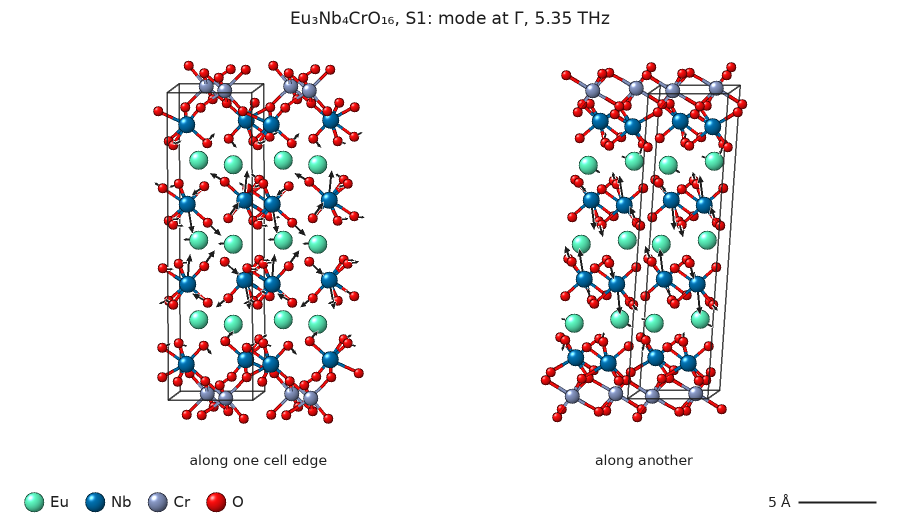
The mode at Γ in which Nb carries most of the motion, in S1: 5.35 THz (179 cm⁻¹). By kinetic energy it is 73% Nb, 15% O and 11% Eu. The arrows give the atoms' displacements, much enlarged and seen along two edges of the cell. Those under 15% of the largest are left out.

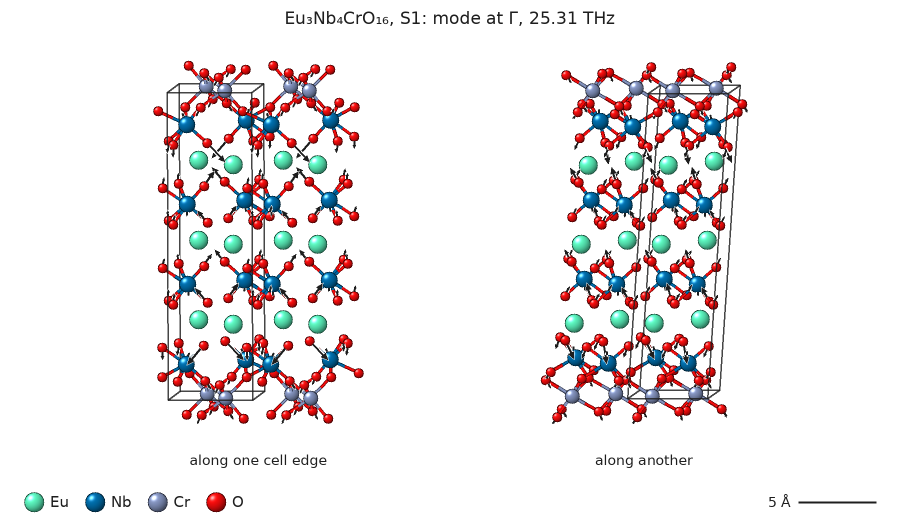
The highest mode at Γ, in S1: 25.31 THz (844 cm⁻¹). By kinetic energy it is 82% O and 18% Nb. The arrows give the atoms' displacements, much enlarged and seen along two edges of the cell. Those under 15% of the largest are left out.

## S2, at +4.1 meV/atom

Harmonic phonons, in a supercell of 192 atoms: the mean frequency is 11.18 THz and the highest 26.10 THz.
This small supercell only interpolates most wave vectors, so imaginary modes in it are weak evidence of instability. They came out at q = (0, 0, 0.5), 2.34i THz (its cell is too large to follow).
On the mesh, 0.1% of the modes came out below 0.3i THz. Imaginary modes count as real in what follows.
The zero-point energy is 69.4 meV/atom. The vibrational free energy is 43.9 meV/atom at 300 K and -157.5 at 900 K, with entropies of 2.23 and 5.14 k per atom.

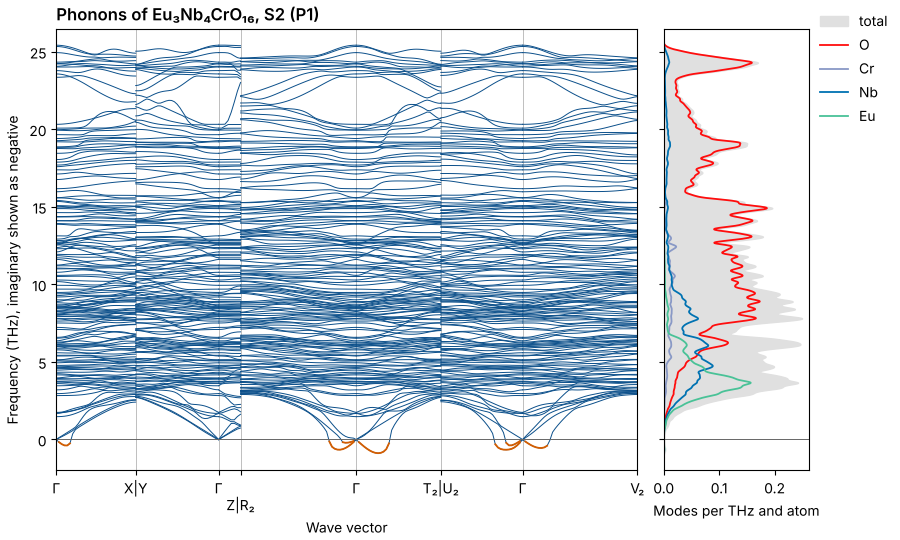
The phonon dispersion of S2, at +4.1 meV/atom, and its density of states by element, from finite displacements in a supercell of 1536 atoms in the learned potential, with no splitting of longitudinal and transverse optical modes at Γ. A branch dips to 0.88i THz, but only where it is interpolated: at the wave vectors that the supercell holds, none is imaginary. The search's smaller supercell had given 2.34i THz at q = (0, 0, 0.5), which this one doesn't bear out. The top tenth of the frequency range, which ends near 25.4 THz, is 93% O by kinetic energy, and the lowest 15% of the modes are 57% Eu and 28% Nb.

## S3, at +9.8 meV/atom

Harmonic phonons, in a supercell of 192 atoms: the mean frequency is 11.17 THz and the highest 25.94 THz.
This small supercell only interpolates most wave vectors, so imaginary modes in it are weak evidence of instability. They came out at q = (0, 0, 0.5), 1.57i THz (its cell is too large to follow).
On the mesh, 0.1% of the modes came out below 0.3i THz. Imaginary modes count as real in what follows.
The zero-point energy is 69.3 meV/atom. The vibrational free energy is 43.7 meV/atom at 300 K and -158.0 at 900 K, with entropies of 2.24 and 5.15 k per atom.

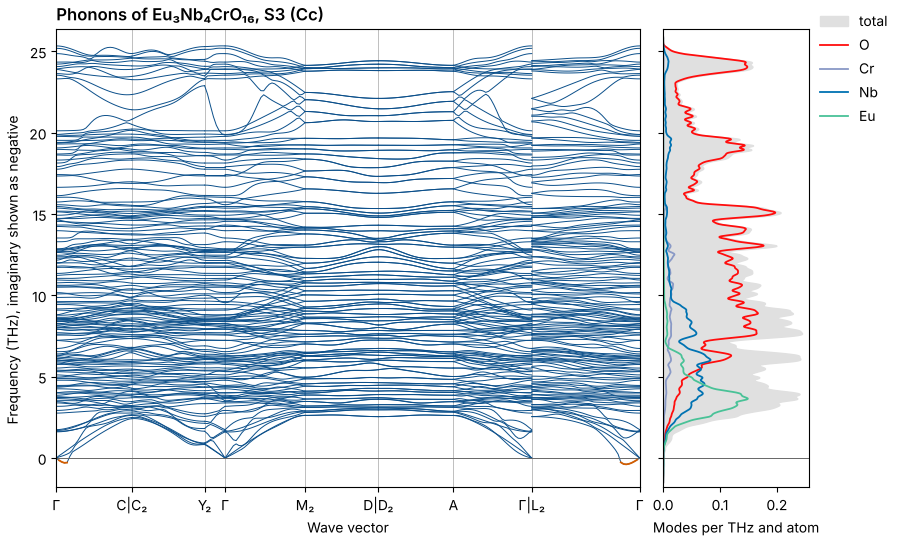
The phonon dispersion of S3, at +9.8 meV/atom, and its density of states by element, from finite displacements in a supercell of 1536 atoms in the learned potential, with no splitting of longitudinal and transverse optical modes at Γ. A branch dips to 0.39i THz, but only where it is interpolated: at the wave vectors that the supercell holds, none is imaginary. The search's smaller supercell had given 1.57i THz at q = (0, 0, 0.5), which this one doesn't bear out. The top tenth of the frequency range, which ends near 25.3 THz, is 93% O by kinetic energy, and the lowest 15% of the modes are 58% Eu and 27% Nb.
